# Thermoelectric transport: KRb4Mg9Au4H27, polymorph S4

The bands are VASP's, in r²SCAN, with a Hubbard U where the polymorph has one.

The nominal charges in KRb4Mg9Au4H27 are K +1, Rb +1, Mg +2, Au +1 and H -1.

## Thermoelectric transport in KRb4Mg9Au4H27 (S4)

The values are those of state S4, which stands for the polymorph. The bands, and any rates of scattering, are those of the calculation of the carriers.

### From the bands alone

The Seebeck coefficient S is the mean entropy that a carrier takes with it, over its charge. It depends on how the time between collisions changes with energy, and not on its size, so with few carriers, all of one kind, the bands nearly settle it. Rigid bands are filled to each doping. Two simple models show how much it hangs on the scattering: one time for all carriers, and a rate in proportion to the density of states, as sound waves give. σ/τ is the conductivity for each second of that one time. A mean S is tr(σS)/tr σ, in which each direction counts by its conductivity, so off-diagonal terms can put it outside the three entries shown. The second model's rate can turn the sign of S, which is that model's doing and no prediction. Where heat excites about as many carriers as the doping gives, electrons and holes cancel in S, which then hangs on the gap and on the ratio of their times.

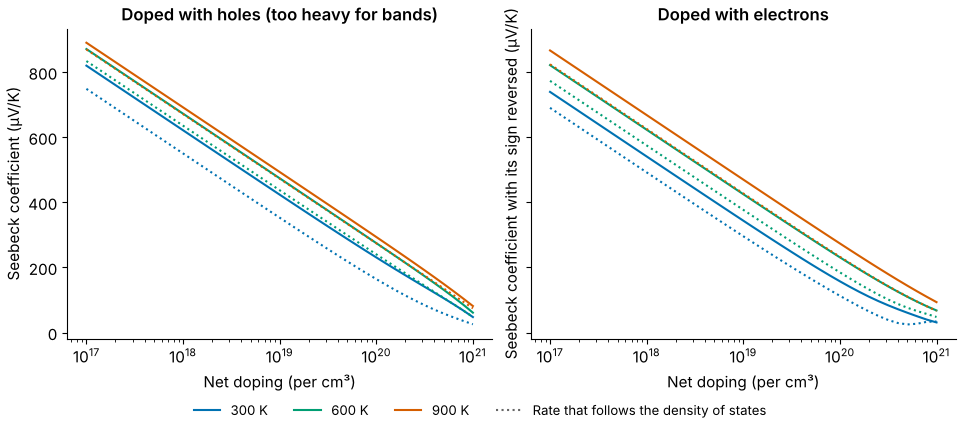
The Seebeck coefficient of KRb4Mg9Au4H27 (S4) from its bands alone, for grains side by side. Solid lines give every carrier the same time between collisions, and dotted ones a rate of scattering in proportion to the density of states. Where the carriers are too heavy for bands, the values are only formal.

With holes, which are too heavy for band transport, so that these are formal values, BoltzTraP2's sums give the following, with S in μV/K:

| T (K) | Net doping per cm³ | Fermi level into the band (eV) | S xx | S yy | S zz | Mean S | Mean S in the second model | σ/τ (S/(m s)) |
| --- | --- | --- | --- | --- | --- | --- | --- | --- |
| 300 | 10¹⁷ | −0.188 | +800 | +839 | +817 | +820 | +749 | 7.38×10¹⁴ |
| 300 | 3×10¹⁷ | −0.159 | +705 | +745 | +722 | +725 | +654 | 2.21×10¹⁵ |
| 300 | 10¹⁸ | −0.128 | +601 | +641 | +618 | +622 | +550 | 7.37×10¹⁵ |
| 300 | 3×10¹⁸ | −0.100 | +507 | +546 | +524 | +527 | +456 | 2.21×10¹⁶ |
| 300 | 10¹⁹ | −0.068 | +404 | +443 | +421 | +424 | +353 | 7.32×10¹⁶ |
| 300 | 3×10¹⁹ | −0.039 | +310 | +350 | +328 | +330 | +261 | 2.16×10¹⁷ |
| 300 | 10²⁰ | −0.004 | +210 | +249 | +229 | +231 | +164 | 6.85×10¹⁷ |
| 300 | 3×10²⁰ | +0.032 | +123 | +160 | +144 | +145 | +87 | 1.81×10¹⁸ |
| 300 | 10²¹ | +0.088 | +25 | +55 | +51 | +48 | +26 | 4.18×10¹⁸ |
| 600 | 10¹⁷ | −0.437 | +855 | +879 | +872 | +871 | +834 | 4.35×10¹⁴ |
| 600 | 3×10¹⁷ | −0.381 | +761 | +785 | +777 | +776 | +739 | 1.30×10¹⁵ |
| 600 | 10¹⁸ | −0.318 | +657 | +681 | +673 | +673 | +636 | 4.35×10¹⁵ |
| 600 | 3×10¹⁸ | −0.262 | +562 | +586 | +579 | +578 | +541 | 1.30×10¹⁶ |
| 600 | 10¹⁹ | −0.199 | +459 | +483 | +475 | +474 | +437 | 4.33×10¹⁶ |
| 600 | 3×10¹⁹ | −0.142 | +364 | +388 | +380 | +379 | +343 | 1.29×10¹⁷ |
| 600 | 10²⁰ | −0.077 | +259 | +283 | +276 | +275 | +240 | 4.16×10¹⁷ |
| 600 | 3×10²⁰ | −0.014 | +163 | +185 | +180 | +178 | +149 | 1.14×10¹⁸ |
| 600 | 10²¹ | +0.073 | +49 | +64 | +65 | +61 | +48 | 2.77×10¹⁸ |
| 900 | 10¹⁷ | −0.699 | +888 | +891 | +892 | +890 | +870 | 3.05×10¹⁴ |
| 900 | 3×10¹⁷ | −0.613 | +793 | +796 | +797 | +796 | +775 | 9.15×10¹⁴ |
| 900 | 10¹⁸ | −0.520 | +690 | +692 | +694 | +692 | +671 | 3.05×10¹⁵ |
| 900 | 3×10¹⁸ | −0.435 | +595 | +598 | +599 | +597 | +577 | 9.14×10¹⁵ |
| 900 | 10¹⁹ | −0.341 | +491 | +494 | +495 | +493 | +473 | 3.04×10¹⁶ |
| 900 | 3×10¹⁹ | −0.255 | +396 | +399 | +400 | +398 | +378 | 9.05×10¹⁶ |
| 900 | 10²⁰ | −0.159 | +292 | +294 | +296 | +294 | +274 | 2.94×10¹⁷ |
| 900 | 3×10²⁰ | −0.067 | +197 | +195 | +198 | +196 | +180 | 8.20×10¹⁷ |
| 900 | 10²¹ | +0.055 | +95 | +73 | +85 | +82 | +75 | 2.07×10¹⁸ |

With four different tenths of the k-points left out of the fit, the mean S at 300 K and 10¹⁹ holes per cm³ is +423.7, +423.8, +423.7 and +423.8.

With electrons, BoltzTraP2's sums give the following, with S in μV/K:

| T (K) | Net doping per cm³ | Fermi level into the band (eV) | S xx | S yy | S zz | Mean S | Mean S in the second model | σ/τ (S/(m s)) |
| --- | --- | --- | --- | --- | --- | --- | --- | --- |
| 300 | 10¹⁷ | −0.161 | −746 | −739 | −724 | −739 | −690 | 3.08×10¹⁵ |
| 300 | 3×10¹⁷ | −0.132 | −651 | −644 | −629 | −645 | −596 | 9.23×10¹⁵ |
| 300 | 10¹⁸ | −0.101 | −548 | −541 | −526 | −541 | −492 | 3.07×10¹⁶ |
| 300 | 3×10¹⁸ | −0.072 | −453 | −446 | −431 | −447 | −398 | 9.21×10¹⁶ |
| 300 | 10¹⁹ | −0.040 | −351 | −343 | −328 | −344 | −296 | 3.06×10¹⁷ |
| 300 | 3×10¹⁹ | −0.008 | −259 | −251 | −235 | −252 | −206 | 9.07×10¹⁷ |
| 300 | 10²⁰ | +0.035 | −167 | −154 | −136 | −158 | −113 | 2.90×10¹⁸ |
| 300 | 3×10²⁰ | +0.093 | −102 | −74 | −51 | −87 | −41 | 7.65×10¹⁸ |
| 300 | 10²¹ | +0.197 | −40 | −16 | +22 | −31 | −34 | 1.69×10¹⁹ |
| 600 | 10¹⁷ | −0.379 | −837 | −812 | −784 | −822 | −773 | 2.49×10¹⁵ |
| 600 | 3×10¹⁷ | −0.322 | −742 | −717 | −689 | −727 | −679 | 7.46×10¹⁵ |
| 600 | 10¹⁸ | −0.260 | −638 | −613 | −585 | −623 | −575 | 2.49×10¹⁶ |
| 600 | 3×10¹⁸ | −0.203 | −544 | −519 | −490 | −529 | −480 | 7.45×10¹⁶ |
| 600 | 10¹⁹ | −0.140 | −440 | −415 | −387 | −425 | −377 | 2.48×10¹⁷ |
| 600 | 3×10¹⁹ | −0.081 | −347 | −321 | −292 | −332 | −284 | 7.35×10¹⁷ |
| 600 | 10²⁰ | −0.011 | −247 | −220 | −189 | −231 | −185 | 2.36×10¹⁸ |
| 600 | 3×10²⁰ | +0.066 | −161 | −133 | −96 | −146 | −105 | 6.42×10¹⁸ |
| 600 | 10²¹ | +0.192 | −72 | −77 | −18 | −68 | −48 | 1.61×10¹⁹ |
| 900 | 10¹⁷ | −0.619 | −879 | −863 | −822 | −867 | −824 | 2.06×10¹⁵ |
| 900 | 3×10¹⁷ | −0.534 | −784 | −768 | −727 | −772 | −729 | 6.17×10¹⁵ |
| 900 | 10¹⁸ | −0.440 | −681 | −664 | −623 | −668 | −626 | 2.06×10¹⁶ |
| 900 | 3×10¹⁸ | −0.355 | −586 | −570 | −528 | −574 | −531 | 6.16×10¹⁶ |
| 900 | 10¹⁹ | −0.261 | −482 | −466 | −425 | −470 | −428 | 2.05×10¹⁷ |
| 900 | 3×10¹⁹ | −0.174 | −388 | −372 | −330 | −376 | −334 | 6.10×10¹⁷ |
| 900 | 10²⁰ | −0.075 | −286 | −271 | −227 | −274 | −233 | 1.98×10¹⁸ |
| 900 | 3×10²⁰ | +0.027 | −194 | −184 | −134 | −184 | −147 | 5.52×10¹⁸ |
| 900 | 10²¹ | +0.176 | −96 | −111 | −51 | −94 | −67 | 1.49×10¹⁹ |

With four different tenths of the k-points left out of the fit, the mean S at 300 K and 10¹⁹ electrons per cm³ is −344.1, −343.7, −343.9 and −343.5.

### Limits

The error bar on a Seebeck coefficient from the bands alone is its largest change when a tenth of the k-points is left out of the fit. That covers the sampling alone, and not the functional or the model. Spin–orbit coupling is left out of S4, though heavy elements make up much of a band edge in the run that relaxed the cell, so that side's mass is uncertain. No power factor is given for holes. The holes' conductivity mass is over 3 electron masses, so they would go only about an atomic spacing between collisions, and band transport doesn't describe them. No power factor is given for electrons. It would need the static permittivity and the elastic constants of this cell from DFT. The holes are so heavy that they may hop, and the Seebeck coefficient of a band then doesn't apply. The bands are taken as rigid, and as they are at 0 K. Whether the crystal can be doped so far, or survives these temperatures, isn't decided here.
